# Permittivity and Born charges: BeXe5Cl12, polymorph S42

The nominal charges in BeXe5Cl12 are Be +2, Xe +2 and Cl -1.

## The electrons' response

A steady field polarises the electrons while the nuclei stay where they are. Density-functional perturbation theory gives that response, local fields included, here in r²SCAN in our DFT code, starting from a mesh of 4×2×1 k-points. The cell is the one that was relaxed for the vibrations, in r²SCAN+rVV10, and the axes are its Cartesian ones. The gap in this run is 2.72 eV.

It returned the following, as our script lays it out, with the sites numbered from 0 in the order Be1, Be2, Cl1, Cl2, Cl3, Cl4, Cl5, Cl6, Cl7, Cl8, Cl9, Cl10, Cl11, Cl12, Cl13, Cl14, Cl15, Cl16, Cl17, Cl18, Cl19, Cl20, Cl21, Cl22, Cl23, Cl24, Xe1, Xe2, Xe3, Xe4, Xe5, Xe6, Xe7, Xe8, Xe9, Xe10.

```
  ε∞ (high-frequency dielectric tensor):
        2.692706     0.054857    -0.143725
        0.054857     2.580687    -0.144506
       -0.143725    -0.144506     2.472997
  Born effective charges Z* (e; rows j = field, columns β = displacement):
    site 0:
          2.256676     0.046997     0.107619
          0.093707     1.354110     0.017895
         -0.017897    -0.059693     1.253937
    site 1:
          2.285124     0.052679     0.100254
         -0.074763     1.329286    -0.019168
          0.027880    -0.036153     1.276558
    site 2:
         -1.137619    -0.044266    -0.022255
         -0.000684    -0.986282    -0.106890
          0.004914    -0.079167    -0.298546
    site 3:
         -1.171487     0.025375    -0.102549
          0.032741    -0.366895     0.170952
         -0.040111     0.129658    -0.992402
    site 4:
         -1.145628    -0.003345    -0.044963
          0.007906    -0.301592     0.099216
          0.002044     0.114917    -0.946228
    site 5:
         -1.185984    -0.106402    -0.032990
         -0.118229    -1.104097    -0.105018
          0.020967    -0.023818    -0.309308
    site 6:
         -0.051390    -0.283675     0.100835
         -0.262875    -0.335826     0.397319
          0.030619     0.391740    -0.164638
    site 7:
          0.190863    -0.260343    -0.111402
         -0.316353     0.322531     0.116403
         -0.087522     0.080967    -0.007111
    site 8:
         -0.256178    -0.328773     0.155161
         -0.339169    -0.039920     0.058415
          0.239959     0.054454     0.085902
    site 9:
         -0.107104    -0.150103     0.240976
         -0.205517    -0.029256     0.072451
          0.229475     0.066662    -0.073381
    site 10:
          0.050175    -0.039315    -0.128991
          0.004012    -0.099533     0.031931
         -0.142629     0.071495     0.127631
    site 11:
          0.539783     0.449318    -0.221708
          0.501938     0.244648    -0.166397
         -0.307910    -0.184789    -0.008785
    site 12:
          0.249948     0.183456    -0.251202
          0.227617    -0.002070    -0.099489
         -0.313708    -0.100415     0.098004
    site 13:
         -0.002890     0.297762    -0.054316
          0.327026    -0.048130    -0.333812
         -0.084018    -0.297374     0.081107
    site 14:
         -0.000900    -0.062650     0.049937
          0.036236     0.069792     0.045992
          0.060397     0.123277    -0.069979
    site 15:
         -0.061744     0.102940    -0.084198
          0.139793     0.029245    -0.077216
         -0.056421    -0.060707    -0.016712
    site 16:
         -0.267074    -0.049471    -0.062679
         -0.110267    -0.198761     0.014872
          0.012683     0.039508     0.022149
    site 17:
          0.024164    -0.122392    -0.045135
         -0.175026     0.157990     0.085099
         -0.026814     0.052581    -0.086459
    site 18:
          0.626019    -0.447414     0.268080
         -0.575237     0.282663    -0.232618
          0.338287    -0.208578    -0.013121
    site 19:
         -0.347080     0.006367     0.098691
          0.150850    -0.289512     0.068438
         -0.031861     0.100985    -0.026135
    site 20:
          0.319898     0.358846    -0.288766
          0.367524     0.136515    -0.230242
         -0.282646    -0.228390     0.087793
    site 21:
         -0.198491    -0.113940     0.072458
         -0.086564    -0.020687    -0.005774
          0.069096     0.019764    -0.029368
    site 22:
          0.212763     0.405065    -0.286254
          0.209960     0.294188    -0.306354
         -0.230013    -0.452316     0.277335
    site 23:
         -0.423909     0.176419    -0.149253
          0.286243    -0.168338     0.149134
         -0.118470     0.227529    -0.143826
    site 24:
          0.084247     0.052977     0.078554
          0.028909     0.048618     0.021445
          0.088855     0.053568     0.028408
    site 25:
         -0.026654    -0.006805     0.005552
          0.015387     0.017594    -0.015472
          0.013016    -0.035208    -0.056538
    site 26:
         -0.026988    -0.074645    -0.042958
         -0.063804    -0.022937    -0.004364
         -0.044708    -0.008599     0.028894
    site 27:
         -0.006497     0.001570     0.001545
          0.000795    -0.000300     0.000024
          0.003277    -0.000796     0.008707
    site 28:
         -0.089005    -0.173258     0.214807
         -0.167284    -0.023100     0.176433
          0.189513     0.145411    -0.113337
    site 29:
         -0.081930     0.158745     0.077028
          0.148077    -0.139336    -0.044521
          0.091534    -0.081572     0.071097
    site 30:
         -0.042280     0.057002     0.125088
          0.058912     0.019680    -0.051616
          0.109123    -0.050747    -0.073617
    site 31:
          0.010946     0.002353     0.004202
          0.001608     0.001941     0.015661
          0.006396     0.014815     0.021030
    site 32:
         -0.094548    -0.180304     0.152513
         -0.198986    -0.002663     0.123674
          0.148011     0.113789    -0.023092
    site 33:
         -0.035076     0.071976    -0.089963
          0.073749    -0.009878     0.074881
         -0.071399     0.058566    -0.028891
    site 34:
         -0.000285     0.005394     0.005650
          0.005599     0.007697     0.001985
          0.010362    -0.000240     0.007736
    site 35:
         -0.089866    -0.008140     0.160635
         -0.023829    -0.127385     0.056730
          0.159719     0.048873     0.005186
  Z* charge neutrality: 0.00426635 e pre-enforcement
  ε∞ is read to err by 0.001481, Z* by 0.003514 e
```

This build chooses its own k-points for the field. Its relative estimates, times the values, put the error of ε∞ at 0.00148 and that of the charges at 0.00351 e.

The principal values of the electronic permittivity ε∞ are 2.347, 2.576 and 2.823, with a mean of 2.582. Their square roots, 1.532, 1.605 and 1.680, are the refractive indices well below the gap and above the vibrations.

## Born charges

A Born charge Z*(αβ) is the dipole along α that appears for each Å that the atom moves along β, which is also the force along β in a field along α. The charges have to sum to zero over the cell. Our DFT code's raw ones missed that by 0.0043 e, which it took off itself. The printed tensors come to the following in e, for one atom of each site:

| Site | Atoms | Mean | Principal values of the symmetric part |
| --- | --- | --- | --- |
| Be1 | 1 | 1.622 | 1.25 1.35 2.26 |
| Be2 | 1 | 1.630 | 1.26 1.34 2.29 |
| Cl1 | 1 | -0.807 | -1.14 -0.99 -0.29 |
| Cl2 | 1 | -0.844 | -1.20 -0.99 -0.33 |
| Cl3 | 1 | -0.798 | -1.15 -0.96 -0.28 |
| Cl4 | 1 | -0.866 | -1.27 -1.03 -0.30 |
| Cl5 | 1 | -0.184 | -0.75 -0.03 0.22 |
| Cl6 | 1 | 0.169 | -0.06 -0.02 0.59 |
| Cl7 | 1 | -0.070 | -0.56 0.10 0.25 |
| Cl8 | 1 | -0.070 | -0.41 0.02 0.18 |
| Cl9 | 1 | 0.026 | -0.11 -0.05 0.24 |
| Cl10 | 1 | 0.259 | -0.12 -0.09 0.99 |
| Cl11 | 1 | 0.115 | -0.15 -0.06 0.56 |
| Cl12 | 1 | 0.010 | -0.42 -0.03 0.48 |
| Cl13 | 1 | 0.000 | -0.13 0.02 0.11 |
| Cl14 | 1 | -0.016 | -0.15 -0.06 0.17 |
| Cl15 | 1 | -0.148 | -0.32 -0.15 0.03 |
| Cl16 | 1 | 0.032 | -0.10 -0.07 0.27 |
| Cl17 | 1 | 0.299 | -0.14 -0.08 1.12 |
| Cl18 | 1 | -0.221 | -0.40 -0.27 0.01 |
| Cl19 | 1 | 0.181 | -0.15 -0.10 0.79 |
| Cl20 | 1 | -0.083 | -0.26 -0.02 0.04 |
| Cl21 | 1 | 0.261 | -0.10 -0.01 0.90 |
| Cl22 | 1 | -0.245 | -0.65 -0.13 0.05 |
| Cl23 | 1 | 0.054 | -0.03 0.02 0.17 |
| Cl24 | 1 | -0.022 | -0.07 -0.02 0.03 |
| Xe1 | 1 | -0.007 | -0.10 0.02 0.07 |
| Xe2 | 1 | 0.001 | -0.01 0.00 0.01 |
| Xe3 | 1 | -0.075 | -0.44 0.09 0.12 |
| Xe4 | 1 | -0.050 | -0.30 0.04 0.11 |
| Xe5 | 1 | -0.032 | -0.20 0.04 0.06 |
| Xe6 | 1 | 0.011 | -0.01 0.01 0.03 |
| Xe7 | 1 | -0.040 | -0.35 0.09 0.15 |
| Xe8 | 1 | -0.025 | -0.17 0.05 0.05 |
| Xe9 | 1 | 0.005 | -0.01 0.01 0.01 |
| Xe10 | 1 | -0.071 | -0.23 -0.11 0.13 |

The mean Born charges are +1.63 on Be (nominally +2), -0.12 on Cl (nominally -1) and -0.03 on Xe (nominally +2). A Born charge differs from the ion's own charge because electrons shift along the bonds as their lengths change. The nominal charges are only those assumed for the formula, and needn't be the ions' own.

## The lattice's part

In a slow field the ions move too, along the modes that were calculated for the vibrations at Γ. A mode with the mass-weighted eigenvector e has the dipole p(α) = Σ Z*(αβ) e(β)/√m, summed over the atoms, and adds 4π(e²/4πε₀) p(α) p(β)/(V ω²) to the permittivity, where e²/4πε₀ = 14.400 eV Å.

For the mode that adds most, at 491 cm⁻¹ (A), |p|² is 1.27836 e²/amu, ω² is 0.88637 eV/Å²/amu and V is 1278.35 Å³. So it adds 4π × 14.400 × 1.27836/(1278.35 × 0.88637) = 0.204 to the trace, or 0.068 to the mean. All the real modes that carry a dipole follow.

| cm⁻¹ | Symmetry | Dipole p (e/√amu) | Δε xx | yy | zz | yz | xz | xy | Mean |
| --- | --- | --- | --- | --- | --- | --- | --- | --- | --- |
| 12.9 | A | 0.0014 0.0076 0.0005 | 0.000 | 0.013 | 0.000 | 0.001 | 0.000 | 0.002 | 0.005 |
| 13.8 | A | 0.0094 0.0032 0.0031 | 0.018 | 0.002 | 0.002 | 0.002 | 0.006 | 0.006 | 0.007 |
| 16.7 | A | 0.0160 0.0007 -0.0017 | 0.035 | 0.000 | 0.000 | 0.000 | -0.004 | 0.002 | 0.012 |
| 18.4 | A | 0.0135 0.0019 -0.0054 | 0.021 | 0.000 | 0.003 | -0.001 | -0.008 | 0.003 | 0.008 |
| 19.4 | A | 0.0052 0.0006 -0.0040 | 0.003 | 0.000 | 0.002 | 0.000 | -0.002 | 0.000 | 0.001 |
| 19.9 | A | -0.0057 -0.0029 0.0012 | 0.003 | 0.001 | 0.000 | 0.000 | -0.001 | 0.002 | 0.001 |
| 22.0 | A | 0.0053 -0.0017 0.0068 | 0.002 | 0.000 | 0.004 | -0.001 | 0.003 | -0.001 | 0.002 |
| 23.4 | A | -0.0005 0.0026 0.0025 | 0.000 | 0.000 | 0.000 | 0.000 | 0.000 | 0.000 | 0.000 |
| 23.9 | A | 0.0005 0.0006 -0.0005 | 0.000 | 0.000 | 0.000 | 0.000 | 0.000 | 0.000 | 0.000 |
| 24.5 | A | 0.0057 -0.0010 0.0075 | 0.002 | 0.000 | 0.004 | -0.001 | 0.003 | 0.000 | 0.002 |
| 25.2 | A | -0.0061 -0.0089 0.0005 | 0.002 | 0.005 | 0.000 | 0.000 | 0.000 | 0.003 | 0.002 |
| 25.7 | A | 0.0088 0.0178 0.0017 | 0.005 | 0.019 | 0.000 | 0.002 | 0.001 | 0.009 | 0.008 |
| 26.4 | A | 0.0092 0.0004 -0.0064 | 0.005 | 0.000 | 0.002 | 0.000 | -0.003 | 0.000 | 0.002 |
| 27.6 | A | 0.0186 0.0073 -0.0129 | 0.017 | 0.003 | 0.008 | -0.005 | -0.012 | 0.007 | 0.009 |
| 29.5 | A | 0.0048 -0.0062 0.0056 | 0.001 | 0.002 | 0.001 | -0.002 | 0.001 | -0.001 | 0.001 |
| 30.3 | A | -0.0050 -0.0177 -0.0002 | 0.001 | 0.013 | 0.000 | 0.000 | 0.000 | 0.004 | 0.005 |
| 30.8 | A | 0.0062 0.0051 -0.0013 | 0.002 | 0.001 | 0.000 | 0.000 | 0.000 | 0.001 | 0.001 |
| 31.4 | A | -0.0152 -0.0067 0.0026 | 0.009 | 0.002 | 0.000 | -0.001 | -0.002 | 0.004 | 0.004 |
| 32.0 | A | 0.0193 -0.0050 -0.0062 | 0.014 | 0.001 | 0.001 | 0.001 | -0.005 | -0.004 | 0.005 |
| 33.0 | A | 0.0009 -0.0101 0.0022 | 0.000 | 0.004 | 0.000 | -0.001 | 0.000 | 0.000 | 0.001 |
| 34.2 | A | 0.0045 0.0097 0.0011 | 0.001 | 0.003 | 0.000 | 0.000 | 0.000 | 0.001 | 0.001 |
| 34.5 | A | -0.0086 0.0196 0.0033 | 0.002 | 0.012 | 0.000 | 0.002 | -0.001 | -0.005 | 0.005 |
| 35.9 | A | -0.0076 -0.0134 0.0101 | 0.002 | 0.005 | 0.003 | -0.004 | -0.002 | 0.003 | 0.003 |
| 37.0 | A | 0.0126 -0.0100 -0.0114 | 0.004 | 0.003 | 0.004 | 0.003 | -0.004 | -0.004 | 0.004 |
| 37.8 | A | -0.0011 -0.0043 -0.0066 | 0.000 | 0.000 | 0.001 | 0.001 | 0.000 | 0.000 | 0.001 |
| 38.9 | A | 0.0068 0.0048 -0.0066 | 0.001 | 0.001 | 0.001 | -0.001 | -0.001 | 0.001 | 0.001 |
| 39.4 | A | 0.0029 0.0325 -0.0035 | 0.000 | 0.026 | 0.000 | -0.003 | 0.000 | 0.002 | 0.009 |
| 40.4 | A | -0.0132 0.0055 -0.0026 | 0.004 | 0.001 | 0.000 | 0.000 | 0.001 | -0.002 | 0.002 |
| 41.8 | A | -0.0065 0.0218 -0.0053 | 0.001 | 0.010 | 0.001 | -0.003 | 0.001 | -0.003 | 0.004 |
| 42.6 | A | -0.0206 -0.0254 0.0019 | 0.009 | 0.014 | 0.000 | -0.001 | -0.001 | 0.011 | 0.008 |
| 43.2 | A | 0.0191 0.0124 -0.0090 | 0.007 | 0.003 | 0.002 | -0.002 | -0.004 | 0.005 | 0.004 |
| 44.3 | A | -0.0078 0.0073 0.0177 | 0.001 | 0.001 | 0.006 | 0.003 | -0.003 | -0.001 | 0.003 |
| 45.1 | A | 0.0285 -0.0203 -0.0079 | 0.015 | 0.008 | 0.001 | 0.003 | -0.004 | -0.011 | 0.008 |
| 46.8 | A | 0.0158 0.0168 -0.0121 | 0.004 | 0.005 | 0.003 | -0.004 | -0.003 | 0.005 | 0.004 |
| 47.4 | A | 0.0154 -0.0110 -0.0006 | 0.004 | 0.002 | 0.000 | 0.000 | 0.000 | -0.003 | 0.002 |
| 47.6 | A | -0.0173 -0.0174 0.0128 | 0.005 | 0.005 | 0.003 | -0.004 | -0.004 | 0.005 | 0.004 |
| 48.7 | A | 0.0097 0.0127 0.0000 | 0.002 | 0.003 | 0.000 | 0.000 | 0.000 | 0.002 | 0.001 |
| 49.1 | A | 0.0189 0.0141 -0.0071 | 0.006 | 0.003 | 0.001 | -0.002 | -0.002 | 0.004 | 0.003 |
| 50.2 | A | 0.0098 -0.0026 -0.0145 | 0.001 | 0.000 | 0.003 | 0.001 | -0.002 | 0.000 | 0.002 |
| 50.7 | A | -0.0431 -0.0080 0.0089 | 0.028 | 0.001 | 0.001 | -0.001 | -0.006 | 0.005 | 0.010 |
| 51.9 | A | 0.0014 -0.0148 0.0005 | 0.000 | 0.003 | 0.000 | 0.000 | 0.000 | 0.000 | 0.001 |
| 53.2 | A | 0.0175 -0.0164 0.0100 | 0.004 | 0.004 | 0.001 | -0.002 | 0.002 | -0.004 | 0.003 |
| 54.3 | A | -0.0216 0.0239 0.0099 | 0.006 | 0.007 | 0.001 | 0.003 | -0.003 | -0.007 | 0.005 |
| 56.1 | A | 0.0032 0.0441 -0.0020 | 0.000 | 0.024 | 0.000 | -0.001 | 0.000 | 0.002 | 0.008 |
| 56.7 | A | 0.0231 -0.0095 0.0285 | 0.006 | 0.001 | 0.010 | -0.003 | 0.008 | -0.003 | 0.006 |
| 58.1 | A | 0.0015 0.0161 -0.0074 | 0.000 | 0.003 | 0.001 | -0.001 | 0.000 | 0.000 | 0.001 |
| 59.2 | A | 0.0203 -0.0731 0.0107 | 0.005 | 0.059 | 0.001 | -0.009 | 0.002 | -0.016 | 0.022 |
| 60.0 | A | -0.0238 -0.0250 0.0047 | 0.006 | 0.007 | 0.000 | -0.001 | -0.001 | 0.006 | 0.004 |
| 60.8 | A | -0.0471 0.0239 0.0206 | 0.023 | 0.006 | 0.004 | 0.005 | -0.010 | -0.012 | 0.011 |
| 62.0 | A | -0.0060 0.0178 -0.0018 | 0.000 | 0.003 | 0.000 | 0.000 | 0.000 | -0.001 | 0.001 |
| 62.9 | A | 0.0226 0.0175 -0.0112 | 0.005 | 0.003 | 0.001 | -0.002 | -0.002 | 0.004 | 0.003 |
| 63.1 | A | -0.0077 -0.0081 -0.0091 | 0.001 | 0.001 | 0.001 | 0.001 | 0.001 | 0.001 | 0.001 |
| 65.3 | A | 0.0377 0.0077 -0.0074 | 0.013 | 0.001 | 0.000 | -0.001 | -0.003 | 0.003 | 0.005 |
| 66.1 | A | -0.0165 0.0326 -0.0153 | 0.002 | 0.009 | 0.002 | -0.004 | 0.002 | -0.005 | 0.005 |
| 66.9 | A | -0.0050 -0.0212 0.0081 | 0.000 | 0.004 | 0.001 | -0.001 | 0.000 | 0.001 | 0.002 |
| 68.2 | A | 0.0691 0.0170 -0.0176 | 0.039 | 0.002 | 0.003 | -0.002 | -0.010 | 0.010 | 0.015 |
| 70.8 | A | -0.0325 -0.0025 0.0207 | 0.008 | 0.000 | 0.003 | 0.000 | -0.005 | 0.001 | 0.004 |
| 72.7 | A | -0.0425 -0.0284 0.0157 | 0.013 | 0.006 | 0.002 | -0.003 | -0.005 | 0.009 | 0.007 |
| 73.4 | A | -0.0097 0.0149 0.0186 | 0.001 | 0.002 | 0.002 | 0.002 | -0.001 | -0.001 | 0.002 |
| 74.5 | A | -0.0252 0.0019 0.0555 | 0.004 | 0.000 | 0.021 | 0.001 | -0.010 | 0.000 | 0.009 |
| 75.8 | A | -0.0005 -0.0785 0.0353 | 0.000 | 0.041 | 0.008 | -0.019 | 0.000 | 0.000 | 0.017 |
| 76.5 | A | -0.0072 -0.0236 0.0156 | 0.000 | 0.004 | 0.002 | -0.002 | -0.001 | 0.001 | 0.002 |
| 76.9 | A | 0.0376 0.0392 -0.0245 | 0.009 | 0.010 | 0.004 | -0.006 | -0.006 | 0.010 | 0.008 |
| 80.1 | A | -0.0510 -0.0001 0.0368 | 0.016 | 0.000 | 0.008 | 0.000 | -0.011 | 0.000 | 0.008 |
| 80.8 | A | -0.0100 -0.0161 0.0091 | 0.001 | 0.002 | 0.000 | -0.001 | -0.001 | 0.001 | 0.001 |
| 83.1 | A | -0.0100 -0.0193 -0.0077 | 0.001 | 0.002 | 0.000 | 0.001 | 0.000 | 0.001 | 0.001 |
| 83.7 | A | -0.0117 0.0002 0.0158 | 0.001 | 0.000 | 0.001 | 0.000 | -0.001 | 0.000 | 0.001 |
| 89.1 | A | 0.0235 -0.0801 0.0292 | 0.003 | 0.031 | 0.004 | -0.011 | 0.003 | -0.009 | 0.013 |
| 92.6 | A | -0.0187 -0.0323 0.0362 | 0.002 | 0.005 | 0.006 | -0.005 | -0.003 | 0.003 | 0.004 |
| 93.2 | A | 0.0036 0.0364 -0.0190 | 0.000 | 0.006 | 0.002 | -0.003 | 0.000 | 0.001 | 0.003 |
| 96.5 | A | -0.0013 -0.0400 0.0064 | 0.000 | 0.007 | 0.000 | -0.001 | 0.000 | 0.000 | 0.002 |
| 97.8 | A | 0.0068 0.0086 0.0005 | 0.000 | 0.000 | 0.000 | 0.000 | 0.000 | 0.000 | 0.000 |
| 99.4 | A | 0.0375 0.0038 -0.0102 | 0.005 | 0.000 | 0.000 | 0.000 | -0.001 | 0.001 | 0.002 |
| 99.8 | A | -0.0387 0.0100 0.0117 | 0.006 | 0.000 | 0.001 | 0.000 | -0.002 | -0.002 | 0.002 |
| 100.8 | A | -0.0805 -0.0564 0.0406 | 0.025 | 0.012 | 0.006 | -0.009 | -0.012 | 0.017 | 0.014 |
| 104.2 | A | -0.0218 -0.0068 -0.0003 | 0.002 | 0.000 | 0.000 | 0.000 | 0.000 | 0.001 | 0.001 |
| 110.5 | A | -0.0229 0.0185 -0.0145 | 0.002 | 0.001 | 0.001 | -0.001 | 0.001 | -0.001 | 0.001 |
| 112.0 | A | -0.0499 0.0116 -0.0163 | 0.008 | 0.000 | 0.001 | -0.001 | 0.002 | -0.002 | 0.003 |
| 115.1 | A | -0.0406 -0.0051 0.0102 | 0.005 | 0.000 | 0.000 | 0.000 | -0.001 | 0.001 | 0.002 |
| 116.5 | A | -0.0566 0.0037 0.0059 | 0.009 | 0.000 | 0.000 | 0.000 | -0.001 | -0.001 | 0.003 |
| 125.1 | A | -0.0079 -0.0725 0.0846 | 0.000 | 0.013 | 0.018 | -0.015 | -0.002 | 0.001 | 0.010 |
| 141.4 | A | 0.0009 0.0020 -0.0040 | 0.000 | 0.000 | 0.000 | 0.000 | 0.000 | 0.000 | 0.000 |
| 166.9 | A | -0.0059 0.0165 0.0125 | 0.000 | 0.000 | 0.000 | 0.000 | 0.000 | 0.000 | 0.000 |
| 168.3 | A | -0.0027 0.0125 -0.0220 | 0.000 | 0.000 | 0.001 | 0.000 | 0.000 | 0.000 | 0.000 |
| 173.0 | A | 0.0087 0.0101 -0.0026 | 0.000 | 0.000 | 0.000 | 0.000 | 0.000 | 0.000 | 0.000 |
| 175.4 | A | 0.0026 -0.0062 0.0009 | 0.000 | 0.000 | 0.000 | 0.000 | 0.000 | 0.000 | 0.000 |
| 281.7 | A | -0.0086 -0.0146 0.0063 | 0.000 | 0.000 | 0.000 | 0.000 | 0.000 | 0.000 | 0.000 |
| 286.5 | A | -0.0029 -0.0132 0.0095 | 0.000 | 0.000 | 0.000 | 0.000 | 0.000 | 0.000 | 0.000 |
| 336.1 | A | -0.0200 -0.0065 -0.0037 | 0.000 | 0.000 | 0.000 | 0.000 | 0.000 | 0.000 | 0.000 |
| 420.5 | A | 0.1096 0.0209 0.0010 | 0.003 | 0.000 | 0.000 | 0.000 | 0.000 | 0.000 | 0.001 |
| 426.4 | A | 0.0285 -0.0195 0.0125 | 0.000 | 0.000 | 0.000 | 0.000 | 0.000 | 0.000 | 0.000 |
| 488.2 | A | 0.1350 -0.1107 0.0436 | 0.003 | 0.002 | 0.000 | -0.001 | 0.001 | -0.002 | 0.002 |
| 490.9 | A | -1.1306 -0.0069 -0.0040 | 0.204 | 0.000 | 0.000 | 0.000 | 0.001 | 0.001 | 0.068 |
| 495.6 | A | 0.1167 0.0947 -0.0557 | 0.002 | 0.001 | 0.000 | -0.001 | -0.001 | 0.002 | 0.001 |
| 499.9 | A | -0.0215 0.0548 -0.0198 | 0.000 | 0.000 | 0.000 | 0.000 | 0.000 | 0.000 | 0.000 |
| 500.8 | A | 0.0176 -0.0081 -0.0255 | 0.000 | 0.000 | 0.000 | 0.000 | 0.000 | 0.000 | 0.000 |
| 505.0 | A | -0.0304 -0.0266 0.0543 | 0.000 | 0.000 | 0.000 | 0.000 | 0.000 | 0.000 | 0.000 |
| 506.8 | A | -0.1076 -0.0584 0.0689 | 0.002 | 0.001 | 0.001 | -0.001 | -0.001 | 0.001 | 0.001 |
| 515.9 | A | 0.0021 0.0371 -0.0257 | 0.000 | 0.000 | 0.000 | 0.000 | 0.000 | 0.000 | 0.000 |
| 524.0 | A | -0.0616 -0.0077 0.0615 | 0.001 | 0.000 | 0.001 | 0.000 | -0.001 | 0.000 | 0.000 |
| 533.7 | A | -0.0271 0.0008 -0.0124 | 0.000 | 0.000 | 0.000 | 0.000 | 0.000 | 0.000 | 0.000 |
| 533.9 | A | -0.0086 -0.0098 0.0109 | 0.000 | 0.000 | 0.000 | 0.000 | 0.000 | 0.000 | 0.000 |
| 616.1 | A | -0.0075 -0.6409 0.2557 | 0.000 | 0.042 | 0.007 | -0.017 | 0.000 | 0.000 | 0.016 |
| 622.6 | A | 0.0595 0.2403 0.5915 | 0.000 | 0.006 | 0.035 | 0.014 | 0.003 | 0.001 | 0.014 |
| 701.1 | A | -0.0112 0.0020 0.0102 | 0.000 | 0.000 | 0.000 | 0.000 | 0.000 | 0.000 | 0.000 |

With ε∞, the static permittivity is:

```
 3.377   0.121  -0.270
 0.121   3.085  -0.260
-0.270  -0.260   2.696
```

Its principal values are 2.52, 3.07 and 3.56, with a mean of 3.05, of which the lattice gives 15%. It is the value at fixed cell shape, harmonic and at 0 K.

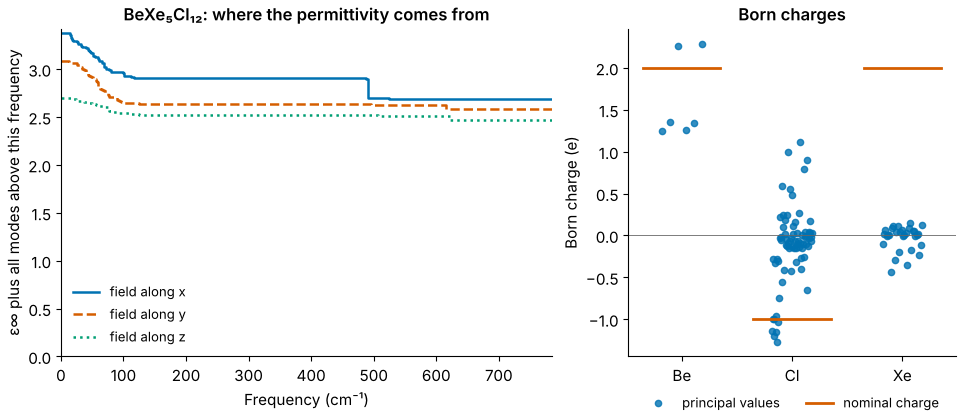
Left: the diagonal entries of the permittivity of polymorph S42 of BeXe5Cl12, as ε∞ plus what each real polar mode adds, summed from the highest mode down, so that they reach the static values at zero frequency. Right: the three principal values of the Born charge of each site, by element.

## Longitudinal modes

A long longitudinal wave of polarisation carries its own field, which stiffens it. For a wave along the unit vector q, the dynamical matrix gains 4π(e²/4πε₀) (q·p)(q·p)′/(V q·ε∞·q) between any two polar modes. The table has the polar modes' frequencies in cm⁻¹, in order, without that field and for waves along each axis. A row needn't be one mode throughout, since the field mixes them.

| No field | q along x | q along y | q along z |
| --- | --- | --- | --- |
| 12.9 | 12.9 | 13.0 | 12.9 |
| 13.8 | 13.8 | 13.8 | 13.8 |
| 16.7 | 16.8 | 16.7 | 16.7 |
| 18.4 | 18.4 | 18.4 | 18.4 |
| 19.4 | 19.4 | 19.4 | 19.4 |
| 19.9 | 20.0 | 19.9 | 19.9 |
| 22.0 | 22.0 | 22.0 | 22.0 |
| 23.4 | 23.4 | 23.4 | 23.4 |
| 23.9 | 23.9 | 23.9 | 23.9 |
| 24.5 | 24.5 | 24.5 | 24.5 |
| 25.2 | 25.2 | 25.2 | 25.2 |
| 25.7 | 25.7 | 25.7 | 25.7 |
| 26.4 | 26.4 | 26.4 | 26.4 |
| 27.6 | 27.7 | 27.6 | 27.6 |
| 29.5 | 29.5 | 29.5 | 29.5 |
| 30.3 | 30.3 | 30.4 | 30.3 |
| 30.8 | 30.8 | 30.8 | 30.8 |
| 31.4 | 31.5 | 31.5 | 31.4 |
| 32.0 | 32.1 | 32.1 | 32.1 |
| 33.0 | 33.0 | 33.0 | 33.0 |
| 34.2 | 34.2 | 34.2 | 34.2 |
| 34.5 | 34.5 | 34.6 | 34.5 |
| 35.9 | 36.0 | 36.0 | 36.0 |
| 37.0 | 37.0 | 37.0 | 37.0 |
| 37.8 | 37.8 | 37.8 | 37.9 |
| 38.9 | 38.9 | 38.9 | 38.9 |
| 39.4 | 39.4 | 39.6 | 39.4 |
| 40.4 | 40.4 | 40.4 | 40.4 |
| 41.8 | 41.8 | 41.9 | 41.8 |
| 42.6 | 42.6 | 42.7 | 42.6 |
| 43.2 | 43.3 | 43.3 | 43.3 |
| 44.3 | 44.3 | 44.3 | 44.4 |
| 45.1 | 45.2 | 45.2 | 45.1 |
| 46.8 | 46.8 | 46.8 | 46.8 |
| 47.4 | 47.5 | 47.4 | 47.4 |
| 47.6 | 47.7 | 47.7 | 47.7 |
| 48.7 | 48.7 | 48.7 | 48.7 |
| 49.1 | 49.1 | 49.1 | 49.1 |
| 50.2 | 50.2 | 50.2 | 50.2 |
| 50.7 | 51.0 | 50.8 | 50.8 |
| 51.9 | 51.9 | 51.9 | 51.9 |
| 53.2 | 53.3 | 53.3 | 53.3 |
| 54.3 | 54.4 | 54.4 | 54.3 |
| 56.1 | 56.2 | 56.3 | 56.2 |
| 56.7 | 56.7 | 56.7 | 56.8 |
| 58.1 | 58.1 | 58.2 | 58.1 |
| 59.2 | 59.2 | 59.7 | 59.2 |
| 60.0 | 60.1 | 60.2 | 60.1 |
| 60.8 | 61.1 | 61.0 | 60.9 |
| 62.0 | 62.0 | 62.0 | 62.0 |
| 62.9 | 63.0 | 63.0 | 63.0 |
| 63.1 | 63.1 | 63.1 | 63.1 |
| 65.3 | 65.4 | 65.3 | 65.3 |
| 66.1 | 66.1 | 66.2 | 66.1 |
| 66.9 | 66.9 | 66.9 | 66.9 |
| 68.2 | 68.6 | 68.2 | 68.2 |
| 70.8 | 70.9 | 70.8 | 70.9 |
| 72.7 | 72.8 | 72.7 | 72.7 |
| 73.4 | 73.4 | 73.4 | 73.4 |
| 74.5 | 74.6 | 74.5 | 74.8 |
| 75.8 | 75.8 | 76.2 | 75.9 |
| 76.5 | 76.5 | 76.6 | 76.5 |
| 76.9 | 77.1 | 77.2 | 77.0 |
| 80.1 | 80.3 | 80.1 | 80.2 |
| 80.8 | 80.8 | 80.9 | 80.8 |
| 83.1 | 83.1 | 83.1 | 83.1 |
| 83.7 | 83.7 | 83.7 | 83.7 |
| 89.1 | 89.1 | 89.6 | 89.2 |
| 92.6 | 92.7 | 92.7 | 92.7 |
| 93.2 | 93.2 | 93.3 | 93.2 |
| 96.5 | 96.5 | 96.7 | 96.5 |
| 97.8 | 97.8 | 97.8 | 97.8 |
| 99.4 | 99.4 | 99.4 | 99.4 |
| 99.8 | 99.9 | 99.8 | 99.8 |
| 100.8 | 101.3 | 101.1 | 100.9 |
| 104.2 | 104.2 | 104.2 | 104.2 |
| 110.5 | 110.5 | 110.5 | 110.5 |
| 112.0 | 112.2 | 112.1 | 112.1 |
| 115.1 | 115.2 | 115.1 | 115.1 |
| 116.5 | 116.8 | 116.5 | 116.5 |
| 125.1 | 125.1 | 125.4 | 125.6 |
| 141.4 | 141.4 | 141.4 | 141.4 |
| 166.9 | 166.9 | 166.9 | 166.9 |
| 168.3 | 168.3 | 168.3 | 168.3 |
| 173.0 | 173.0 | 173.0 | 173.0 |
| 175.4 | 175.4 | 175.4 | 175.4 |
| 281.7 | 281.7 | 281.7 | 281.7 |
| 286.5 | 286.5 | 286.5 | 286.5 |
| 336.1 | 336.1 | 336.1 | 336.1 |
| 420.5 | 420.7 | 420.6 | 420.5 |
| 426.4 | 426.4 | 426.4 | 426.4 |
| 488.2 | 488.2 | 488.4 | 488.2 |
| 490.9 | 495.5 | 491.0 | 490.9 |
| 495.6 | 499.9 | 495.7 | 495.6 |
| 499.9 | 500.8 | 499.9 | 499.9 |
| 500.8 | 504.9 | 500.8 | 500.8 |
| 505.0 | 506.2 | 505.0 | 505.0 |
| 506.8 | 510.6 | 506.9 | 506.9 |
| 515.9 | 515.9 | 515.9 | 515.9 |
| 524.0 | 524.2 | 524.0 | 524.1 |
| 533.7 | 533.7 | 533.7 | 533.7 |
| 533.9 | 533.9 | 533.9 | 533.9 |
| 616.1 | 616.1 | 620.0 | 616.5 |
| 622.6 | 622.6 | 624.3 | 627.3 |
| 701.1 | 701.1 | 701.1 | 701.1 |

The Lyddane–Sachs–Teller relation checks the bookkeeping: the product of the squared frequencies with the field, over that without it, has to equal ε(0)/ε∞ along q. Along x the product is 1.254, and 3.377/2.693 = 1.254. Along y the product is 1.195, and 3.085/2.581 = 1.195. Along z the product is 1.090, and 2.696/2.473 = 1.090.

Over all directions the highest polar vibration reaches 701 cm⁻¹, against 701 without the field.

## Error bars

The response was calculated again on the same structure in HSE06, from a mesh of 3×1×1, to see how much rests on the functional. That run printed:

```
  ε∞ (high-frequency dielectric tensor):
        2.574436     0.042178    -0.113813
        0.042178     2.469835    -0.114603
       -0.113813    -0.114603     2.387604
  Born effective charges Z* (e; rows j = field, columns β = displacement):
    site 0:
         2.25735    0.04149    0.08958
         0.07249    1.32085    0.00798
        -0.01039   -0.05758    1.25245
    site 1:
         2.27836    0.04870    0.08179
        -0.05813    1.30458   -0.02236
         0.01890   -0.03704    1.27016
    site 2:
        -1.13478   -0.03881   -0.01945
        -0.00201   -0.96503   -0.10248
         0.00464   -0.07819   -0.29679
    site 3:
        -1.16236    0.02200   -0.08469
         0.02991   -0.35302    0.16172
        -0.03368    0.12771   -0.98329
    site 4:
        -1.14377   -0.00463   -0.03383
         0.00683   -0.29576    0.10282
         0.00192    0.11563   -0.94418
    site 5:
        -1.17613   -0.09455   -0.02885
        -0.09795   -1.06594   -0.10214
         0.01656   -0.03202   -0.30843
    site 6:
        -0.07185   -0.22198    0.09965
        -0.20287   -0.26308    0.31416
         0.04533    0.31034   -0.15105
    site 7:
         0.17888   -0.23647   -0.10434
        -0.27151    0.26626    0.10174
        -0.08846    0.08095    0.00030
    site 8:
        -0.21124   -0.28128    0.13211
        -0.29003   -0.05207    0.06226
         0.19228    0.05735    0.03741
    site 9:
        -0.09167   -0.12741    0.20550
        -0.17253   -0.02081    0.05341
         0.20432    0.04636   -0.05016
    site 10:
         0.03370   -0.02857   -0.10469
        -0.00023   -0.08335    0.02851
        -0.11468    0.05312    0.10490
    site 11:
         0.40782    0.35897   -0.18094
         0.39597    0.19149   -0.13574
        -0.24506   -0.14883   -0.00598
    site 12:
         0.17863    0.13690   -0.19561
         0.17517   -0.00920   -0.07854
        -0.24463   -0.07553    0.07690
    site 13:
        -0.00401    0.23567   -0.04443
         0.25236   -0.06157   -0.25835
        -0.06532   -0.23329    0.06521
    site 14:
         0.00432   -0.03161    0.03652
         0.04326    0.06438    0.02547
         0.04261    0.08157   -0.05854
    site 15:
        -0.02605    0.10682   -0.09059
         0.12674    0.02579   -0.07086
        -0.06668   -0.06122   -0.00904
    site 16:
        -0.18564   -0.01871   -0.06223
        -0.05715   -0.14563    0.00198
        -0.00952    0.02288    0.02296
    site 17:
         0.02498   -0.10902   -0.04211
        -0.14040    0.13012    0.06615
        -0.02780    0.04728   -0.07396
    site 18:
         0.48712   -0.36568    0.22804
        -0.45512    0.22265   -0.19021
         0.27128   -0.16660   -0.00278
    site 19:
        -0.25626   -0.00191    0.08464
         0.08909   -0.21803    0.04377
        -0.00644    0.06866   -0.01287
    site 20:
         0.25951    0.29780   -0.24163
         0.30207    0.10368   -0.18970
        -0.23783   -0.19030    0.07208
    site 21:
        -0.16050   -0.09119    0.05831
        -0.06872   -0.01117   -0.00721
         0.05909    0.01723   -0.02758
    site 22:
         0.14974    0.30451   -0.22568
         0.16344    0.22347   -0.24326
        -0.17461   -0.34774    0.21412
    site 23:
        -0.32721    0.17936   -0.14348
         0.26463   -0.14181    0.12187
        -0.12386    0.16864   -0.11299
    site 24:
         0.04842    0.04848    0.05074
         0.03106    0.03291    0.02264
         0.05525    0.05045    0.00623
    site 25:
        -0.00921   -0.01001    0.01580
         0.00586    0.01613   -0.01720
         0.02407   -0.03536   -0.04121
    site 26:
        -0.01690   -0.06102   -0.03791
        -0.05102   -0.01543   -0.00131
        -0.03729   -0.00393    0.03177
    site 27:
        -0.00562    0.00186    0.00125
         0.00091   -0.00033   -0.00049
         0.00266   -0.00091    0.00965
    site 28:
        -0.06617   -0.14390    0.17914
        -0.14240   -0.01172    0.14713
         0.16021    0.12060   -0.08860
    site 29:
        -0.06499    0.13624    0.06580
         0.12725   -0.11761   -0.03626
         0.07627   -0.06384    0.06620
    site 30:
        -0.03294    0.04748    0.10656
         0.04849    0.02040   -0.04271
         0.09373   -0.04120   -0.05991
    site 31:
         0.01097    0.00109    0.00345
         0.00018    0.00393    0.01613
         0.00500    0.01574    0.02121
    site 32:
        -0.08221   -0.15801    0.13562
        -0.17121    0.00080    0.10695
         0.12886    0.09811   -0.01873
    site 33:
        -0.02354    0.06232   -0.07811
         0.06248   -0.00221    0.06347
        -0.06167    0.05042   -0.02253
    site 34:
         0.00275    0.00375    0.00630
         0.00438    0.00915    0.00019
         0.00999   -0.00112    0.00829
    site 35:
        -0.06950   -0.00870    0.13778
        -0.02130   -0.10285    0.05044
         0.13492    0.04164    0.00878
  Z* charge neutrality: 2.964e-5 e pre-enforcement
```

Its mean ε∞ is 2.4773, and its Born charges differ from the first run's by at most 0.139 e. Our DFT code warns that this run's mesh is coarse for a field.

The mean of ε∞ is 2.58 ± 0.01. Worked out again, it changes by 0.001 with ε∞ raised by the program's estimate of its error. With the field's response in HSE06 instead it is 2.48, which the error bar leaves out.

The mean static permittivity is 3.05 ± 0.01. Worked out again, it changes by 0.002 with every frequency raised by 0.01%, as the tests moved the first frozen mode, with its noise added in quadrature; by 0.001 with the Born charges raised by the program's estimate of their error; by 0.001 with ε∞ raised by the program's estimate of its error. In quadrature those give 0.003. With the field's response in HSE06 instead it is 2.83, which the error bar leaves out.

The error bars are numerical, and rounded up. They leave out the functional's own error, which is usually the larger, and all effects of temperature.

```
Our DFT code, r²SCAN, ε∞ and the Born charges: 36 atoms (P1 at rest), 4×2×1 k-points, 500 eV, 5 s on one NVIDIA H100 GPU
Our DFT code, HSE06, ε∞ and the Born charges: 36 atoms (P1 at rest), 3×1×1 k-points, 500 eV, 16.6 min on 12 CPU threads (AMD EPYC 7R13 Processor)
```

## Limits

The static value is harmonic, at 0 K and fixed cell shape, and leaves out any conduction by ions or electrons.
